# The statistical mechanics of MnSnOF6

The nominal charges in MnSnOF6 are Mn +4, Sn +4, O -2 and F -1. This works out the orderings within each of its polymorphs, which polymorph is lowest at each temperature, and whether it would split into other compounds. These energies come from a learned interatomic potential, not from DFT, and are for static structures at zero pressure. Heights are in meV per atom above the lowest state that the search found. A structure is given by its space group, its conventional cell in Å and degrees, and one atom of each site, with its Wyckoff position and fractional coordinates. Wave vectors and meshes refer to the primitive cell that was calculated, which isn't always the one printed. An atom's neighbours are those within 1.2 times the distance of its nearest, with each distance scaled by the two atoms' covalent radii, and any within the sum of those radii.

## Exchanges

The energy in eV to exchange two atoms and relax, from the cheapest to the dearest exchange tried:
In S1, in a cell of 36 atoms: O with F, 3.81 to 4.17; Mn with Sn, 2.55 to 3.64.
In S2, in a cell of 54 atoms: O with F, 4.11 to 4.61; Mn with Sn, 3.14 to 3.71.
In S3, in a cell of 54 atoms: O with F, 4.10 to 4.26; Mn with Sn, 3.14.
In S4, in a cell of 36 atoms: O with F, 4.16 to 4.28; Mn with Sn, 2.79 to 4.29.
In S5, in a cell of 36 atoms: O with F, 4.15 to 4.25; Mn with Sn, 2.68 to 4.40.
In S6, in a cell of 36 atoms: O with F, 4.05 to 4.23; Mn with Sn, 2.62 to 4.39.
In S7, in a cell of 36 atoms: O with F, 4.11 to 4.31; Mn with Sn, 2.59 to 4.40.
In S8, in a cell of 36 atoms: O with F, 4.17 to 4.28; Mn with Sn, 2.82 to 4.42.
In S9, in a cell of 36 atoms: O with F, 4.13 to 4.26; Mn with Sn, 2.74 to 4.59.
In S10, in a cell of 36 atoms: O with F, 3.74 to 4.91; Mn with Sn, 1.96 to 4.16.
In S11, in a cell of 54 atoms: O with F, 3.95 to 4.24; Mn with Sn, 3.00 to 3.68.
In S12, in a cell of 54 atoms: O with F, 4.07 to 4.29; Mn with Sn, 3.41 to 3.89.

## Competing phases

201 phases of these elements were relaxed in the same potential. They are known or predicted structures, some with an element swapped. The lowest mixture of them with the composition MnSnOF6, by shares of the atoms, with formation energies in eV per atom:
0.8889 of MnSnF6 (R-3), -2.8049
0.1111 of O2 (Pc), -0.0016
The mixture's formation energy is -2.4934 and that of the lowest state of MnSnOF6 is -2.4628 eV per atom, so the crystal lies 30.6 meV/atom above the mixture at 0 K, without zero-point energy. At 0 K in this potential, MnSnOF6 is unstable against decomposition into MnSnF6 and O2. A competing phase that the list lacks would raise that height.

Other phases, with the space group that each started in, its formation energy in eV per atom and its height in meV per atom above that mixture's plane, which isn't unique, as the mixture has fewer phases than elements:
MnO2 (Pnnm) -1.793, 0
SnO2 (Imma) -1.961, 0
MnO2 (P42/mnm) -1.793, 0
O2 (C2/m) 0.000, +2
MnO2 (C2/m) -1.785, +7
SnO2 (Pbcn) -1.950, +11
MnO2 (Pnma) -1.781, +12
Mn6O11F (Amm2) -1.857, +39
MnSn2O6 (P42/mnm) -1.862, +43
Mn7O13 (P-1) -1.826, +56
MnSnO4 (Cmmm) -1.820, +57
Mn6O11F (C2) -1.839, +57
Mn6O11F (Amm2) -1.838, +58
Mn3O5F (P-1) -1.938, +62
Mn4O7F (P1) -1.885, +63
Mn6O11 (P-1) -1.834, +64
Mn3O5F (Pmn21) -1.935, +65
MnF3 (C2/c) -2.676, +66
MnF3 (P-1) -2.676, +66
Mn3O5F (P2/m) -1.933, +66
MnSnO4 (I41md) -1.810, +66
Mn2F5 (P-1) -2.800, +67
Mn3O5F (Cmmm) -1.930, +70
Mn2O3F (Imma) -2.033, +70
MnF3 (Pnma) -2.671, +70
Mn3SnO8 (P63mc) -1.763, +71
MnF2 (P42/mnm) -2.962, +73
MnF2 (Pbcn) -2.960, +75
Mn2O3F (C2) -2.027, +76
Mn2O3F (Cmcm) -2.025, +78
Mn5O9 (P-1) -1.842, +79
MnOF (Cmmm) -2.333, +80
Mn2O3F (Amm2) -2.022, +81
Mn3O4F2 (P-1) -2.125, +82
Mn4O7 (P-1) -1.874, +82
Mn6OF11 (P-1) -2.846, +85
Mn3O4F2 (C2/m) -2.120, +86
Mn3F7 (C2) -2.830, +87
MnOF (P41212) -2.325, +88
Mn2F5 (C2/c) -2.779, +89
Mn6O7F5 (Cm) -2.220, +90
Mn3O4F2 (P-1) -2.116, +91
Mn6O7F5 (Amm2) -2.217, +92
Mn6O7F5 (Pm) -2.216, +94
Mn3O4F2 (Pnnm) -2.111, +96
Mn3OF5 (C2/m) -2.728, +99
MnF3 (P4/mbm) -2.640, +101
Mn15O28 (P-1) -1.774, +102
MnOF (P21) -2.310, +103
Mn6OF11 (C2) -2.826, +104
Mn6OF11 (Amm2) -2.826, +105
Mn6OF11 (Amm2) -2.825, +106
Mn3O2F4 (P42/mnm) -2.514, +106
Mn7F16 (R-3) -2.825, +108
MnF2 (P4/nbm) -2.926, +109
Mn5O8 (C2/m) -1.955, +113
Mn6O11 (P63/mmc) -1.785, +113
SnF4 (I4/mmm) -2.552, +115
Mn3OF5 (Cmmm) -2.712, +115
MnO2F2 (P-1) -1.705, +117
Mn7O12 (Im-3) -1.864, +117
Mn3O5 (P-1) -1.897, +120
Mn2OF3 (Imma) -2.604, +120
Mn3O5 (C2/c) -1.896, +120
Mn5O9F (P1) -1.795, +122
Mn6O5F7 (Amm2) -2.394, +123
Mn6O5F7 (C2) -2.394, +123
Mn2OF3 (Cmcm) -2.600, +124
Mn3O2F4 (P21/c) -2.496, +124
Mn3O2F4 (P-1) -2.496, +125
Mn6O5F7 (Pm) -2.392, +125
Mn3OF5 (P-1) -2.701, +127
Mn2OF4 (P21) -2.471, +130
Mn2OF4 (Cmc21) -2.471, +130
Mn4O3F5 (Imm2) -2.437, +132
Mn2OF3 (Amm2) -2.590, +134
Mn5OF11 (P1) -2.652, +135
Mn2F5 (C2/c) -2.727, +140
Mn2O3 (Pbca) -2.008, +142
Mn2O3 (Ia-3) -2.004, +147
Mn3O2F4 (Pnnm) -2.472, +148
Mn5OF11 (P1) -2.631, +156
Mn15SnO24 (R-3) -2.000, +164
Mn3O2F5 (Immm) -2.377, +168
SnF4 (Cc) -2.486, +181
Mn2O3 (C2/c) -1.968, +183
Sn2OF5 (C2/m) -2.451, +184
Mn3OF6 (P-1) -2.546, +185
Mn4OF6 (P42/nmc) -2.774, +197
Mn5O8 (F-43m) -1.868, +200
Mn5O8 (R-3m) -1.867, +202
Mn5O7F (R3m) -2.004, +207
Mn2F7 (P21) -2.427, +217
Mn2F7 (P21) -2.426, +218
MnOF3 (C2/c) -1.967, +227
Mn2O3 (R-3c) -1.921, +230
Mn2F7 (Imma) -2.409, +235
Mn3O4 (I41/amd) -2.063, +242
Mn2F7 (C2/c) -2.401, +243
Mn3O4 (I41/a) -2.055, +249
MnSnO3 (R-3) -2.002, +250
Mn2Sn3O8 (C2/m) -1.929, +256
Mn4OF6 (P63mc) -2.712, +259
MnSnO3 (R3c) -1.988, +263
Mn3O4 (C2/m) -2.040, +264
Mn7O3F9 (P1) -2.589, +275
Mn3O4 (Pbcm) -2.017, +287
MnF4 (I41/a) -2.265, +301
Mn5O3F5 (Cm) -2.482, +303
MnO2F4 (P-1) -1.523, +310
MnF4 (C2/c) -2.253, +313
MnF4 (P21/c) -2.249, +317
SnO2F5 (C2) -1.583, +317
SnF3 (C2/c) -2.539, +329
Mn5O3F5 (Cm) -2.454, +331
Mn2O2F9 (C2/c) -1.784, +334
MnF4 (P42/mnm) -2.230, +337
Mn5SnO8 (R-3m) -2.000, +340
Mn8O21 (P-1) -1.142, +342
SnF3 (P42/mcm) -2.524, +344
Mn5O3F5 (R3m) -2.435, +350
Mn2O7 (P21/c) -0.839, +357
SnF3 (Fm-3m) -2.507, +361
Mn2SnO4 (Imma) -2.013, +363
Mn5O2F6 (Cm) -2.565, +363
SnF3 (P-1) -2.496, +372
Mn2OF2 (Cc) -2.515, +381
Mn5SnO8 (C2) -1.958, +383
Mn5SnO8 (I-4m2) -1.958, +383
MnO3 (Imma) -0.938, +406
Sn3F8 (P21/c) -2.513, +446
MnSnF4 (P-1) -2.637, +481
Mn3O2F2 (P21/c) -2.347, +489
Mn5O5F (P3m1) -2.090, +523
Mn9O10 (P-1) -1.991, +555
Mn10O11 (P-1) -1.990, +570
Mn7O7F (P3m1) -2.055, +579
Mn10O11 (P-1) -1.971, +589
Sn5F12 (P21/c) -2.447, +598
Mn17O18 (P-1) -1.985, +626
Sn7F16 (C2/c) -2.426, +660
Sn2O3 (R-3) -1.689, +664
O2F (P1) 0.054, +677
MnO (Fm-3m) -2.009, +680
MnO (Pmmn) -2.009, +680
MnF5 (Pbcm) -1.766, +683
MnF5 (P21) -1.759, +690
MnF5 (Pnma) -1.753, +697
MnF5 (Cmce) -1.739, +710
MnO (P63mc) -1.961, +727
MnO (I-4m2) -1.949, +739
SnF2 (C2/c) -2.340, +862
SnF2 (P212121) -2.338, +865
SnF2 (P41212) -2.337, +865
Sn3O4 (P42/mbc) -1.638, +883
Sn3O4 (Pbam) -1.638, +883
Sn4OF6 (P212121) -2.181, +974
OF (P1) 0.048, +981
MnF6 (R-3) -1.345, +1021
MnF6 (Pnma) -1.345, +1021
MnF6 (Im-3m) -1.315, +1050
Sn5O6 (P21/c) -1.571, +1102
Sn2OF2 (C2/m) -1.984, +1114
Sn2OF2 (P42/nmc) -1.910, +1187
Sn3O2F2 (Pnma) -1.767, +1286
OF2 (Pnma) 0.077, +1320
OF3 (P1) 0.064, +1462
SnO (P4/nmm) -1.430, +1510
SnO (Cmce) -1.430, +1510
SnO (Pca21) -1.421, +1519
F2 (C2/c) 0.000, +1864
F2 (Cmce) 0.001, +1865
F2 (C2/m) 0.002, +1866
Mn (I-43m) 0.000, +5375
Mn (P4132) 0.033, +5407
Mn (Fm-3m) 0.045, +5420
Mn3Sn (P63/mmc) -0.019, +5482
Mn3Sn (Pmmn) -0.008, +5493
Mn3Sn (Pm-3m) -0.004, +5497
Mn3Sn2 (Pnma) -0.057, +5519
Mn3Sn2 (R-3m) -0.030, +5546
Mn2Sn (P63/mmc) 0.009, +5552
MnSn (P6/mmm) -0.069, +5557
Mn5Sn3 (P63/mcm) 0.028, +5591
Mn7Sn8 (P2/m) -0.016, +5627
MnSn2 (I4/mcm) -0.049, +5661
MnSn2 (Fddd) -0.042, +5669
MnSn (P63/mmc) 0.047, +5674
Sn (Fd-3m) 0.000, +5879
Sn (I41/amd) 0.037, +5915
Sn (Pm-3n) 0.063, +5941
Sn (I4/mmm) 0.085, +5964

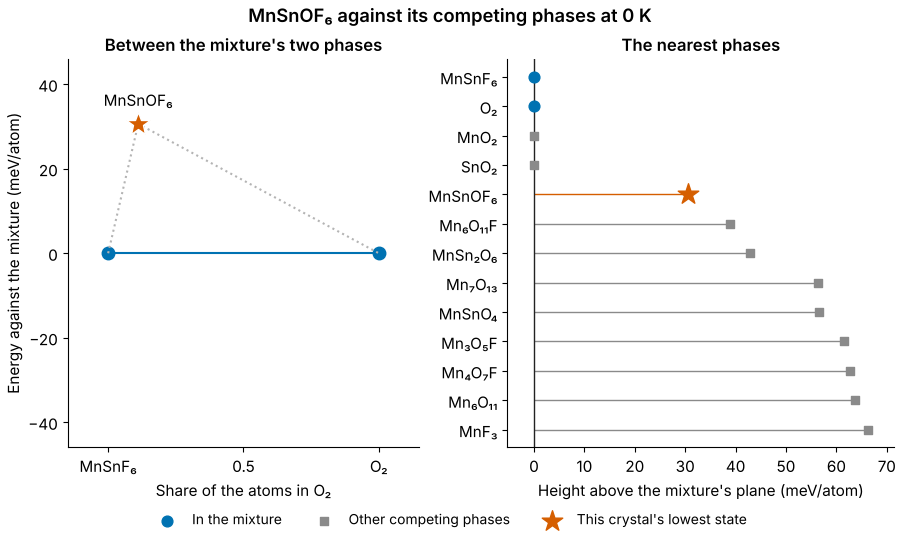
At 0 K the lowest state of MnSnOF6 lies 30.6 meV/atom above the lowest mixture of the competing phases that were tried, which by shares of the atoms is 89% MnSnF6 and 11% O2. On the right, the lowest form of each nearby phase is set against a plane through the mixture's energies. With fewer phases than elements that plane isn't unique, so the other phases' heights depend on its choice.

## The polymorphs against temperature

A polymorph is one ordered structure, or one framework with all its orderings, and states of nearly the same structure count as one. Its free energy is its static energy, with the free energy of its own orderings if it has any, plus harmonic vibrations, which for a framework are interpolated between those of up to three orderings. The symmetry copies of a framework's lowest ordering don't count as entropy in it. Polymorphs don't mix: at each temperature the crystal takes the one of lowest free energy. The harmonic estimate flatters floppy frameworks, above all when hot, and knows nothing of melting. Orderings are worked out for only a few frameworks at most, so any other polymorph has no entropy of mixing, and its free energy is an upper bound.

The polymorphs in order of free energy at 300 K, with the space group (at a tolerance of its own, so it can differ from the other tables') and the volume in Å³/atom of the lowest state, and the energy in meV per atom above the products: static, and then the free energy at 100, 300, 600 and 900 K:
S1, Cm, 15.43: +30.6; +31.4, +44.1, +61.4, +77.5
S3, Cm, 14.23: +34.4; +36.7, +52.3, +73.8, +94.2 (its lowest state is S2)
S7, P42/mcm, 14.93: +38.0; +39.2, +53.1, +72.0, +89.8
S4, P222, 14.67: +35.2; +37.8, +54.2, +76.9, +98.5
S13, P1, 14.75: +39.8; +41.0, +54.5, +72.9, +90.2
S24, Pma2, 16.07: +41.3; +42.0, +54.7, +72.0, +88.0
S10, P1, 14.62: +39.1; +40.7, +54.8, +74.2, +92.6
S28, P2/c, 16.07: +41.5; +42.3, +55.1, +72.5, +88.8
S29, P21, 16.07: +41.6; +42.4, +55.1, +72.5, +88.7
S5, Pccm, 14.72: +36.6; +39.0, +55.2, +77.6, +98.8
S39, C2/m, 16.06: +42.5; +43.0, +55.4, +72.1, +87.7
S40, P21/m, 16.10: +42.5; +43.1, +55.5, +72.2, +87.8
S11, P3, 14.52: +39.3; +41.1, +56.3, +77.2, +97.0
S50, P-1, 14.18: +43.9; +44.3, +56.4, +72.8, +88.0
S53, C2/c, 16.26: +44.7; +44.9, +56.6, +72.2, +86.8
S6, P4222, 14.65: +37.2; +40.0, +56.7, +80.0, +102.2
S55, P1, 16.12: +45.5; +45.7, +57.4, +73.1, +87.8
S8, P222, 14.75: +38.1; +40.9, +57.5, +80.6, +102.6
S62, Pm, 16.23: +46.2; +46.3, +57.5, +72.6, +86.6
S66, P1, 16.17: +46.4; +46.4, +57.7, +72.8, +86.8
S61, P1, 16.18: +46.1; +46.3, +57.8, +73.2, +87.5 (its lowest state is S59)
S9, P42/nnm, 14.81: +38.4; +41.6, +59.0, +83.3, +106.5
S69, P1, 16.34: +47.8; +47.9, +59.0, +74.0, +87.8
S88, P1, 16.29: +50.4; +50.0, +60.3, +74.0, +86.6
S97, P1, 16.32: +51.4; +50.8, +60.8, +74.0, +86.0 (its lowest state is S96)
S91, P1, 16.26: +50.9; +50.6, +61.0, +74.8, +87.5

Would MnSnOF6 split into other compounds? At each temperature in K, its lowest polymorph, that polymorph's free energy in meV per atom above the products', so that it splits where this is positive, and the reaction:
0 (static): S1, +30.6; MnSnOF6 → MnSnF6 + O (as solid O2)
100: S1, +31.4; 2 MnSnOF6 → 2 MnSnF6 + O2 (gas)
200: S1, +38.0; 2 MnSnOF6 → 2 MnSnF6 + O2 (gas)
300: S1, +44.1; 2 MnSnOF6 → 2 MnSnF6 + O2 (gas)
450: S1, +53.0; 2 MnSnOF6 → 2 MnSnF6 + O2 (gas)
600: S1, +61.4; 2 MnSnOF6 → 2 MnSnF6 + O2 (gas)
750: S1, +69.6; 2 MnSnOF6 → 2 MnSnF6 + O2 (gas)
900: S1, +77.5; 2 MnSnOF6 → 2 MnSnF6 + O2 (gas)

In this potential, at 100, 200, 300, 450, 600, 750 and 900 K MnSnOF6 is unstable, and would split into MnSnF6 and O2 gas. The products are the lowest mixture of the competing phases at each temperature, as ordered harmonic solids or ideal gases at 1 bar. There are no liquids, so a temperature at which a gas appears is rough. They form no solid solutions, which flatters a hot crystal. Nothing here says how fast it would split.

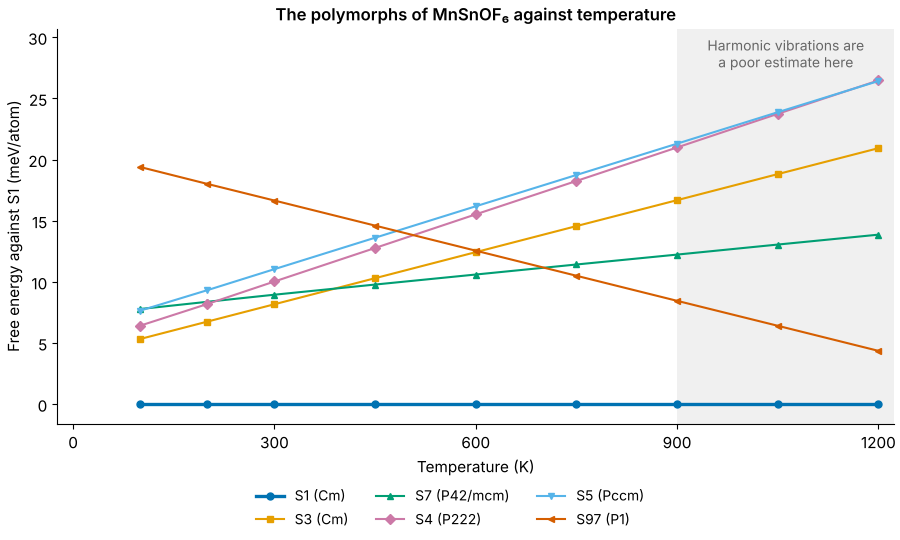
The free energies of the 6 polymorphs that come nearest to the lowest at some temperature up to 900 K, each with harmonic vibrations and any orderings of its own. The lowest is S1 from 100 to 900 K. The next is S3 at 300 K, 8.2 meV/atom higher, and S97 at 900 K, 8.5 meV/atom higher.

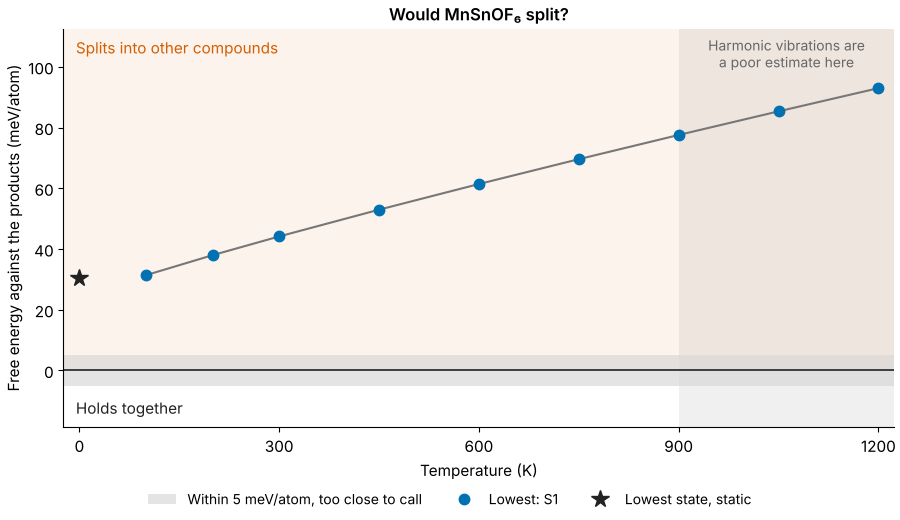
The free energy of the lowest polymorph against the lowest products at each temperature, in the learned potential with harmonic vibrations on both sides. It lies at +44.1 meV/atom at 300 K and +77.5 at 900 K. The products are MnSnF6 and O2 gas at 300 K, and the same at 900 K. They form no solid solutions, and nothing is allowed to melt.
